# The electronic properties of each polymorph of Al2ZnW3O13

The nominal charges in Al2ZnW3O13 are Al +3, Zn +2, W +6 and O -2. A search with a learned interatomic potential found its low states, of which a few were chosen to stand for the rest. The states were relaxed in DFT (VASP 6.6.1, r²SCAN+rVV10, PAW, a cutoff of 600 eV, no spin-orbit coupling and no U), keeping their symmetry. They were picked by the potential's energies, as the lowest states of the close polymorphs and of some unlike ones, with samples of the orderings, so some low states are left out. The relaxations used a coarser k-mesh than the final energies and bands. A structure is given by its space group, its conventional cell in Å and degrees, and one atom of each site, with its Wyckoff position and fractional coordinates. Wave vectors and meshes refer to the primitive cell that was calculated, which isn't always the one printed. An atom's neighbours are those within 1.2 times the distance of its nearest, with each distance scaled by the two atoms' covalent radii, and any within the sum of those radii.

The states, with their space group (at a looser tolerance than in the listed structures), their energy in meV per atom above the lowest in DFT and in the learned potential, their volume in Å³/atom, and their r²SCAN+rVV10 gap in eV:
F2-1 (one ordering of polymorph F2), P1: 0.0, +0.9, 11.40, 3.45 (5.49 in the hybrid)
F3-2 (an ordering of polymorph F3), P1: +3.9, +3.7, 11.61, 3.28 (5.33 in the hybrid)
S12 (an ordered state), P1: +4.0, +4.5, 11.46, 3.20 (5.22 in the hybrid)
F1-1 (one ordering of polymorph F1), P1: +4.8, 0.0, 11.48, 3.82 (5.90 in the hybrid)
S4 (an ordered state), P1: +5.0, +1.3, 11.65, 3.26 (5.29 in the hybrid)
F3-1 (one ordering of polymorph F3), P1: +5.7, +1.1, 11.62, 3.29 (5.31 in the hybrid)
S13 (an ordered state), P1: +6.7, +4.7, 11.80, 3.63 (5.70 in the hybrid)
S5 (an ordered state), P-1: +7.1, +3.5, 11.74, 2.84 (4.76 in the hybrid)
S7 (an ordered state of polymorph S5), P-1: +7.2, +3.9, 11.75, 2.85 (4.76 in the hybrid)
S19 (an ordered state), P1: +9.1, +6.7, 11.47, 3.43 (5.47 in the hybrid)
F1-2 (an ordering of polymorph F1), P1: +10.9, +4.2, 11.51, 3.49 (5.60 in the hybrid)
S39 (an ordered state), P1: +16.4, +10.4, 11.61, 3.59 (5.68 in the hybrid)
F1-SQS (a special quasirandom structure of polymorph F1), P1: +18.6, +15.2, 11.29, 3.29 (5.35 in the hybrid)
S162 (an ordered state), P1: +36.5, +21.8, 13.46, 3.22 (5.24 in the hybrid)
S202 (an ordered state), P1: +46.2, +25.2, 15.85, 3.78 (5.97 in the hybrid)
S244 (an ordered state), P1: +47.9, +28.3, 15.57, 3.71 (5.90 in the hybrid)
The hybrid's share of exact exchange is 1/ε∞. For F1-1, S4, S13, S39, F1-SQS, S162, F1-2, S202, F3-1, F3-2, S5, S7, S244, S12 and S19 it was taken from another low structure's ε∞. Any other ordering takes its framework's.

The polymorphs in DFT, with the static energy of the lowest state calculated for each, in meV per atom above the lowest of all and then against the competing mixture:
F2: 0.0, +55.8
F3: +3.9, +59.7
S12: +4.0, +59.8
F1: +4.8, +60.6
S4: +5.0, +60.9
S13: +6.7, +62.6
S5: +7.1, +63.0
S19: +9.1, +65.0
S39: +16.4, +72.3
S162: +36.5, +92.3
S202: +46.2, +102.1
S244: +47.9, +103.8
In static DFT Al2ZnW3O13 lies 55.8 meV/atom above Al2ZnO4 and WO3, which are DFT's lowest mixture of the solids that the potential put in a mixture at any temperature. With the potential's free energies shifted by DFT, the lowest polymorph with DFT and its free energy above the products in meV per atom are F2 at +55.4 at 100 K, F2 at +55.2 at 300 K, F2 at +55.0 at 450 K, F2 at +54.8 at 600 K and S13 at +53.3 at 900 K. On that basis, at 100, 300, 450, 600 and 900 K Al2ZnW3O13 is unstable, and would split into Al2ZnO4 and WO3.

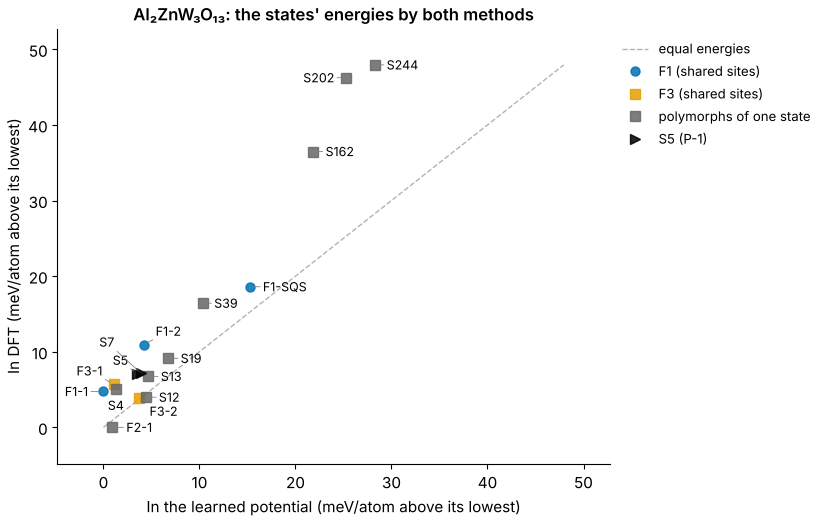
The static energies of the 16 states relaxed in r²SCAN+rVV10 against the learned potential's, by polymorph. DFT puts F2-1 lowest, and the potential's lowest of these, F1-1, 4.8 meV/atom above it. After a common shift the two differ by 6.5 meV/atom, as a root mean square.

## Each polymorph's properties

Each polymorph has its own properties, averaged over its own orderings and no others. An ordering's share is the potential's, for all the orderings that it stands for, times the Boltzmann factor of what DFT changes in the energy of its cell. Where one ordering's DFT energy is rough, its polymorph keeps the potential's shares, and DFT moves no weight. An error of 1 meV per atom in a large cell is several kT, so DFT's shares can fall on one ordering by chance, and the average under the potential's own shares follows in brackets. The spread is that over the orderings. The polymorphs' properties are for static structures, with no thermal expansion and no shift of the gap by vibrations.

Polymorph F2, from its one ordering with a weight in DFT, F2-1:
volume: 11.40 Å³/atom
r²SCAN+rVV10 gap: 3.449 eV
r²SCAN+rVV10 direct gap: 3.470 eV
gap in the hybrid: 5.491 eV
mean inverse hole mass: 0.13 per electron mass
mean inverse electron mass: 0.16 per electron mass
framework's ε∞: 4.16

Polymorph F3 at 100 K: F3-2 100%. That is 1.0 effective orderings, and DFT moved 100% of the weight.
volume: 11.61 Å³/atom, spread 0.00 (11.62)
r²SCAN+rVV10 gap: 3.275 eV, spread 0.000 (3.288)
r²SCAN+rVV10 direct gap: 3.279 eV, spread 0.000 (3.291)
gap in the hybrid: 5.327 eV, spread 0.000 (5.311)
mean inverse hole mass: 0.12 per electron mass, spread 0.00 (0.21)
mean inverse electron mass: 0.15 per electron mass, spread 0.00 (0.09)

Polymorph F3 at 200 K: F3-2 98%, F3-1 1.8%. That is 1.0 effective orderings, and DFT moved 98% of the weight.
volume: 11.61 Å³/atom, spread 0.00 (11.62)
r²SCAN+rVV10 gap: 3.276 eV, spread 0.002 (3.288)
r²SCAN+rVV10 direct gap: 3.279 eV, spread 0.002 (3.291)
gap in the hybrid: 5.327 eV, spread 0.002 (5.311)
mean inverse hole mass: 0.12 per electron mass, spread 0.01 (0.21)
mean inverse electron mass: 0.15 per electron mass, spread 0.01 (0.09)

Polymorph F3 at 300 K: F3-2 93%, F3-1 6.6%. That is 1.1 effective orderings, and DFT moved 91% of the weight.
volume: 11.61 Å³/atom, spread 0.00 (11.62)
r²SCAN+rVV10 gap: 3.276 eV, spread 0.003 (3.288)
r²SCAN+rVV10 direct gap: 3.279 eV, spread 0.003 (3.291)
gap in the hybrid: 5.326 eV, spread 0.004 (5.311)
mean inverse hole mass: 0.13 per electron mass, spread 0.02 (0.21)
mean inverse electron mass: 0.15 per electron mass, spread 0.02 (0.09)

Polymorph F3 at 450 K: F3-2 85%, F3-1 15%. That is 1.3 effective orderings, and DFT moved 78% of the weight.
volume: 11.61 Å³/atom, spread 0.00 (11.62)
r²SCAN+rVV10 gap: 3.277 eV, spread 0.005 (3.287)
r²SCAN+rVV10 direct gap: 3.280 eV, spread 0.004 (3.290)
gap in the hybrid: 5.325 eV, spread 0.006 (5.312)
mean inverse hole mass: 0.14 per electron mass, spread 0.03 (0.21)
mean inverse electron mass: 0.14 per electron mass, spread 0.02 (0.10)

Polymorph F3 at 600 K: F3-2 79%, F3-1 21%. That is 1.5 effective orderings, and DFT moved 66% of the weight.
volume: 11.61 Å³/atom, spread 0.00 (11.62)
r²SCAN+rVV10 gap: 3.278 eV, spread 0.005 (3.287)
r²SCAN+rVV10 direct gap: 3.281 eV, spread 0.005 (3.290)
gap in the hybrid: 5.324 eV, spread 0.006 (5.313)
mean inverse hole mass: 0.14 per electron mass, spread 0.04 (0.20)
mean inverse electron mass: 0.14 per electron mass, spread 0.03 (0.10)

Polymorph F3 at 750 K: F3-2 75%, F3-1 25%. That is 1.6 effective orderings, and DFT moved 57% of the weight.
volume: 11.61 Å³/atom, spread 0.00 (11.62)
r²SCAN+rVV10 gap: 3.279 eV, spread 0.006 (3.286)
r²SCAN+rVV10 direct gap: 3.282 eV, spread 0.005 (3.289)
gap in the hybrid: 5.323 eV, spread 0.007 (5.314)
mean inverse hole mass: 0.14 per electron mass, spread 0.04 (0.20)
mean inverse electron mass: 0.14 per electron mass, spread 0.03 (0.10)

Polymorph F3 at 900 K: F3-2 72%, F3-1 28%. That is 1.7 effective orderings, and DFT moved 49% of the weight.
volume: 11.61 Å³/atom, spread 0.00 (11.62)
r²SCAN+rVV10 gap: 3.279 eV, spread 0.006 (3.285)
r²SCAN+rVV10 direct gap: 3.282 eV, spread 0.006 (3.288)
gap in the hybrid: 5.323 eV, spread 0.007 (5.315)
mean inverse hole mass: 0.15 per electron mass, spread 0.04 (0.19)
mean inverse electron mass: 0.14 per electron mass, spread 0.03 (0.11)

Polymorph F3 at 1050 K: F3-2 71%, F3-1 29%. That is 1.7 effective orderings, and DFT moved 44% of the weight.
volume: 11.61 Å³/atom, spread 0.00 (11.62)
r²SCAN+rVV10 gap: 3.279 eV, spread 0.006 (3.285)
r²SCAN+rVV10 direct gap: 3.282 eV, spread 0.006 (3.288)
gap in the hybrid: 5.322 eV, spread 0.007 (5.316)
mean inverse hole mass: 0.15 per electron mass, spread 0.04 (0.19)
mean inverse electron mass: 0.14 per electron mass, spread 0.03 (0.11)

Polymorph F3 at 1200 K: F3-2 70%, F3-1 30%. That is 1.7 effective orderings, and DFT moved 39% of the weight.
volume: 11.61 Å³/atom, spread 0.00 (11.62)
r²SCAN+rVV10 gap: 3.279 eV, spread 0.006 (3.284)
r²SCAN+rVV10 direct gap: 3.282 eV, spread 0.006 (3.287)
gap in the hybrid: 5.322 eV, spread 0.007 (5.316)
mean inverse hole mass: 0.15 per electron mass, spread 0.04 (0.18)
mean inverse electron mass: 0.14 per electron mass, spread 0.03 (0.11)

Polymorph F3 at 1500 K: F3-2 71%, F3-1 29%. That is 1.7 effective orderings, and DFT moved 31% of the weight.
volume: 11.61 Å³/atom, spread 0.00 (11.62)
r²SCAN+rVV10 gap: 3.279 eV, spread 0.006 (3.283)
r²SCAN+rVV10 direct gap: 3.282 eV, spread 0.006 (3.286)
gap in the hybrid: 5.322 eV, spread 0.007 (5.317)
mean inverse hole mass: 0.15 per electron mass, spread 0.04 (0.18)
mean inverse electron mass: 0.14 per electron mass, spread 0.03 (0.12)

Polymorph F3 at 1800 K: F3-2 72%, F3-1 28%. That is 1.7 effective orderings, and DFT moved 26% of the weight.
volume: 11.61 Å³/atom, spread 0.00 (11.62)
r²SCAN+rVV10 gap: 3.279 eV, spread 0.006 (3.282)
r²SCAN+rVV10 direct gap: 3.282 eV, spread 0.006 (3.285)
gap in the hybrid: 5.323 eV, spread 0.007 (5.319)
mean inverse hole mass: 0.15 per electron mass, spread 0.04 (0.17)
mean inverse electron mass: 0.14 per electron mass, spread 0.03 (0.12)

Polymorph S12, which is taken as one ordered structure:
volume: 11.46 Å³/atom
r²SCAN+rVV10 gap: 3.198 eV
r²SCAN+rVV10 direct gap: 3.243 eV
gap in the hybrid: 5.216 eV
mean inverse hole mass: 0.26 per electron mass
mean inverse electron mass: 0.12 per electron mass

Polymorph F1 at 100 K: F1-1 100%. That is 1.0 effective orderings, and the weights are the potential's.
volume: 11.48 Å³/atom
r²SCAN+rVV10 gap: 3.816 eV
r²SCAN+rVV10 direct gap: 3.877 eV
gap in the hybrid: 5.896 eV
mean inverse hole mass: 0.19 per electron mass
mean inverse electron mass: 0.16 per electron mass

Polymorph F1 at 200 K: F1-1 100%. That is 1.0 effective orderings, and the weights are the potential's.
volume: 11.48 Å³/atom
r²SCAN+rVV10 gap: 3.816 eV
r²SCAN+rVV10 direct gap: 3.877 eV
gap in the hybrid: 5.896 eV
mean inverse hole mass: 0.19 per electron mass
mean inverse electron mass: 0.16 per electron mass

Polymorph F1 at 300 K: F1-1 100%. That is 1.0 effective orderings, and DFT moved under 0.05% of the weight.
volume: 11.48 Å³/atom, spread 0.00 (11.48)
r²SCAN+rVV10 gap: 3.816 eV, spread 0.001 (3.816)
r²SCAN+rVV10 direct gap: 3.877 eV, spread 0.001 (3.877)
gap in the hybrid: 5.896 eV, spread 0.001 (5.896)
mean inverse hole mass: 0.19 per electron mass, spread 0.00 (0.19)
mean inverse electron mass: 0.16 per electron mass, spread 0.00 (0.16)

Polymorph F1 at 450 K: F1-1 100%. That is 1.0 effective orderings, and DFT moved 0.6% of the weight.
volume: 11.48 Å³/atom, spread 0.00 (11.48)
r²SCAN+rVV10 gap: 3.816 eV, spread 0.006 (3.814)
r²SCAN+rVV10 direct gap: 3.877 eV, spread 0.007 (3.875)
gap in the hybrid: 5.896 eV, spread 0.005 (5.894)
mean inverse hole mass: 0.19 per electron mass, spread 0.00 (0.19)
mean inverse electron mass: 0.16 per electron mass, spread 0.00 (0.16)

Polymorph F1 at 600 K: F1-1 100%. That is 1.0 effective orderings, and DFT moved 2.6% of the weight.
volume: 11.48 Å³/atom, spread 0.00 (11.48)
r²SCAN+rVV10 gap: 3.815 eV, spread 0.019 (3.807)
r²SCAN+rVV10 direct gap: 3.876 eV, spread 0.022 (3.866)
gap in the hybrid: 5.895 eV, spread 0.018 (5.887)
mean inverse hole mass: 0.19 per electron mass, spread 0.01 (0.19)
mean inverse electron mass: 0.16 per electron mass, spread 0.00 (0.16)

Polymorph F1 at 750 K: F1-1 99%, F1-2 1.5%. That is 1.0 effective orderings, and DFT moved 6.4% of the weight.
volume: 11.48 Å³/atom, spread 0.00 (11.48)
r²SCAN+rVV10 gap: 3.812 eV, spread 0.039 (3.791)
r²SCAN+rVV10 direct gap: 3.872 eV, spread 0.044 (3.848)
gap in the hybrid: 5.892 eV, spread 0.036 (5.872)
mean inverse hole mass: 0.19 per electron mass, spread 0.01 (0.18)
mean inverse electron mass: 0.16 per electron mass, spread 0.01 (0.16)

Polymorph F1 at 900 K: F1-1 96%, F1-2 4.0%. That is 1.1 effective orderings, and DFT moved 11% of the weight.
volume: 11.48 Å³/atom, spread 0.01 (11.48)
r²SCAN+rVV10 gap: 3.803 eV, spread 0.064 (3.767)
r²SCAN+rVV10 direct gap: 3.863 eV, spread 0.073 (3.821)
gap in the hybrid: 5.884 eV, spread 0.059 (5.850)
mean inverse hole mass: 0.18 per electron mass, spread 0.02 (0.17)
mean inverse electron mass: 0.16 per electron mass, spread 0.01 (0.15)

Polymorph F1 at 1050 K: F1-1 92%, F1-2 8.4%. That is 1.2 effective orderings, and DFT moved 16% of the weight.
volume: 11.48 Å³/atom, spread 0.01 (11.48)
r²SCAN+rVV10 gap: 3.789 eV, spread 0.090 (3.737)
r²SCAN+rVV10 direct gap: 3.846 eV, spread 0.102 (3.788)
gap in the hybrid: 5.871 eV, spread 0.083 (5.823)
mean inverse hole mass: 0.18 per electron mass, spread 0.03 (0.16)
mean inverse electron mass: 0.16 per electron mass, spread 0.02 (0.15)

Polymorph F1 at 1200 K: F1-1 85%, F1-2 15%. That is 1.3 effective orderings, and DFT moved 19% of the weight.
volume: 11.48 Å³/atom, spread 0.01 (11.49)
r²SCAN+rVV10 gap: 3.769 eV, spread 0.115 (3.706)
r²SCAN+rVV10 direct gap: 3.824 eV, spread 0.131 (3.752)
gap in the hybrid: 5.852 eV, spread 0.106 (5.795)
mean inverse hole mass: 0.17 per electron mass, spread 0.04 (0.15)
mean inverse electron mass: 0.16 per electron mass, spread 0.02 (0.14)

Polymorph F1 at 1500 K: F1-1 69%, F1-2 31%. That is 1.7 effective orderings, and DFT moved 21% of the weight.
volume: 11.49 Å³/atom, spread 0.02 (11.49)
r²SCAN+rVV10 gap: 3.717 eV, spread 0.150 (3.649)
r²SCAN+rVV10 direct gap: 3.764 eV, spread 0.170 (3.688)
gap in the hybrid: 5.804 eV, spread 0.139 (5.742)
mean inverse hole mass: 0.15 per electron mass, spread 0.06 (0.13)
mean inverse electron mass: 0.15 per electron mass, spread 0.03 (0.13)

Polymorph F1 at 1800 K: F1-1 53%, F1-2 47%. That is 2.0 effective orderings, and DFT moved 18% of the weight.
volume: 11.49 Å³/atom, spread 0.02 (11.50)
r²SCAN+rVV10 gap: 3.664 eV, spread 0.163 (3.606)
r²SCAN+rVV10 direct gap: 3.705 eV, spread 0.185 (3.639)
gap in the hybrid: 5.756 eV, spread 0.150 (5.702)
mean inverse hole mass: 0.13 per electron mass, spread 0.06 (0.11)
mean inverse electron mass: 0.13 per electron mass, spread 0.03 (0.12)

Polymorph S4, which is taken as one ordered structure:
volume: 11.65 Å³/atom
r²SCAN+rVV10 gap: 3.258 eV
r²SCAN+rVV10 direct gap: 3.291 eV
gap in the hybrid: 5.290 eV
mean inverse hole mass: 0.25 per electron mass
mean inverse electron mass: 0.05 per electron mass

Polymorph S13, which is taken as one ordered structure:
volume: 11.80 Å³/atom
r²SCAN+rVV10 gap: 3.630 eV
r²SCAN+rVV10 direct gap: 3.692 eV
gap in the hybrid: 5.703 eV
mean inverse hole mass: 0.20 per electron mass
mean inverse electron mass: 0.48 per electron mass

Polymorph S5, which is taken as one ordered structure, from its state S7:
volume: 11.75 Å³/atom
r²SCAN+rVV10 gap: 2.847 eV
r²SCAN+rVV10 direct gap: 2.900 eV
gap in the hybrid: 4.764 eV
mean inverse hole mass: 0.28 per electron mass
mean inverse electron mass: 0.69 per electron mass

Polymorph S19, which is taken as one ordered structure:
volume: 11.47 Å³/atom
r²SCAN+rVV10 gap: 3.430 eV
r²SCAN+rVV10 direct gap: 3.450 eV
gap in the hybrid: 5.471 eV
mean inverse hole mass: 0.06 per electron mass
mean inverse electron mass: 0.16 per electron mass

Polymorph S39, which is taken as one ordered structure:
volume: 11.61 Å³/atom
r²SCAN+rVV10 gap: 3.590 eV
r²SCAN+rVV10 direct gap: 3.604 eV
gap in the hybrid: 5.680 eV
mean inverse hole mass: 0.08 per electron mass
mean inverse electron mass: 0.08 per electron mass

Polymorph S162, which is taken as one ordered structure:
volume: 13.46 Å³/atom
r²SCAN+rVV10 gap: 3.220 eV
r²SCAN+rVV10 direct gap: 3.253 eV
gap in the hybrid: 5.236 eV
mean inverse hole mass: 0.37 per electron mass
mean inverse electron mass: 0.20 per electron mass

Polymorph S202, which is taken as one ordered structure:
volume: 15.85 Å³/atom
r²SCAN+rVV10 gap: 3.778 eV
r²SCAN+rVV10 direct gap: 3.819 eV
gap in the hybrid: 5.967 eV
mean inverse hole mass: 0.23 per electron mass
mean inverse electron mass: 0.19 per electron mass

Polymorph S244, which is taken as one ordered structure:
volume: 15.57 Å³/atom
r²SCAN+rVV10 gap: 3.713 eV
r²SCAN+rVV10 direct gap: 3.736 eV
gap in the hybrid: 5.901 eV
mean inverse hole mass: 0.32 per electron mass
mean inverse electron mass: 0.21 per electron mass

The average r²SCAN+rVV10 gap of polymorph F1 at 900 K, as each ordering's share times its value:
F1-1: 0.9599 × 3.816 = 3.6634
F1-2: 0.0401 × 3.490 = 0.1398
The sum is 3.8032 over shares of 1.0000, which gives 3.803 eV.

The average r²SCAN+rVV10 gap of polymorph F3 at 300 K, as each ordering's share times its value:
F3-2: 0.9341 × 3.275 = 3.0595
F3-1: 0.0659 × 3.288 = 0.2166
The sum is 3.2761 over shares of 1.0000, which gives 3.276 eV.

The average r²SCAN+rVV10 gap of polymorph F3 at 900 K, as each ordering's share times its value:
F3-2: 0.7214 × 3.275 = 2.3628
F3-1: 0.2786 × 3.288 = 0.9161
The sum is 3.2789 over shares of 1.0000, which gives 3.279 eV.

The mean density of states of polymorph F1 at 300 K, per eV and atom, every 0.2 eV from -8 eV, with each ordering's valence top or Fermi level at 0:
0.00 0.00 0.00 0.00 0.00 0.00 0.00 0.01 0.20 0.36 0.42 0.62 0.68 0.73 0.76 0.82 0.71 0.78 0.80 0.75 0.70 0.63 0.62 0.62 0.66 0.63 0.68 0.67 0.74 0.70 0.72 0.71 0.73 0.86 0.85 0.94 1.04 1.05 0.90 0.80 0.27 0.01 0.00 0.00 0.00 0.00 0.00 0.00 0.00 0.00 0.00 0.00 0.00 0.00 0.00 0.00 0.00 0.00 0.01 0.30 0.67 0.55 0.51 0.55 0.64 0.64 0.44 0.38 0.04 0.00 0.00 0.00 0.00 0.01 0.05 0.08 0.15 0.20 0.27 0.26 0.22 0.37 0.38 0.41 0.30 0.21 0.30 0.21 0.29 0.23 0.12 0.10 0.20 0.26 0.30 0.29 0.41 0.44 0.37

The mean density of states of polymorph F1 at 900 K, per eV and atom, every 0.2 eV from -8 eV, with each ordering's valence top or Fermi level at 0:
0.00 0.00 0.00 0.00 0.00 0.00 0.00 0.02 0.21 0.36 0.42 0.62 0.68 0.72 0.76 0.82 0.71 0.78 0.80 0.74 0.70 0.63 0.63 0.62 0.66 0.63 0.68 0.67 0.74 0.71 0.72 0.72 0.73 0.86 0.85 0.95 1.04 1.05 0.89 0.78 0.27 0.01 0.00 0.00 0.00 0.00 0.00 0.00 0.00 0.00 0.00 0.00 0.00 0.00 0.00 0.00 0.00 0.00 0.02 0.31 0.67 0.55 0.51 0.55 0.64 0.64 0.44 0.37 0.04 0.00 0.00 0.00 0.00 0.01 0.05 0.09 0.15 0.20 0.27 0.26 0.22 0.37 0.38 0.41 0.30 0.22 0.30 0.21 0.29 0.23 0.12 0.10 0.20 0.26 0.30 0.30 0.41

The mean density of states of polymorph F3 at 300 K, per eV and atom, every 0.2 eV from -8 eV, with each ordering's valence top or Fermi level at 0:
0.00 0.00 0.00 0.00 0.00 0.01 0.21 0.37 0.41 0.43 0.45 0.61 0.65 0.67 0.64 0.65 0.70 0.73 0.73 0.74 0.71 0.72 0.76 0.70 0.70 0.68 0.69 0.69 0.69 0.71 0.72 0.77 0.84 0.84 0.83 0.78 0.83 0.87 0.81 0.54 0.24 0.01 0.00 0.00 0.00 0.00 0.00 0.00 0.00 0.00 0.00 0.00 0.00 0.00 0.00 0.00 0.08 0.21 0.27 0.40 0.49 0.64 0.56 0.43 0.55 0.42 0.45 0.22 0.02 0.00 0.00 0.00 0.00 0.01 0.14 0.13 0.17 0.19 0.32 0.40 0.34 0.29 0.25 0.20 0.21 0.27 0.33 0.27 0.20 0.24 0.21 0.18 0.17 0.19 0.17 0.18 0.19 0.22 0.23 0.24 0.27

The mean density of states of polymorph F3 at 900 K, per eV and atom, every 0.2 eV from -8 eV, with each ordering's valence top or Fermi level at 0:
0.00 0.00 0.00 0.00 0.00 0.01 0.16 0.35 0.42 0.41 0.45 0.59 0.66 0.67 0.65 0.64 0.69 0.72 0.72 0.74 0.72 0.73 0.74 0.70 0.69 0.68 0.70 0.70 0.71 0.71 0.72 0.78 0.82 0.84 0.85 0.79 0.84 0.87 0.82 0.59 0.25 0.01 0.00 0.00 0.00 0.00 0.00 0.00 0.00 0.00 0.00 0.00 0.00 0.00 0.00 0.00 0.08 0.21 0.26 0.37 0.47 0.62 0.57 0.42 0.57 0.44 0.45 0.23 0.05 0.00 0.00 0.00 0.00 0.01 0.12 0.14 0.16 0.18 0.29 0.38 0.34 0.30 0.26 0.20 0.22 0.26 0.32 0.28 0.22 0.25 0.22 0.20 0.17 0.18 0.16 0.18 0.20 0.22 0.23 0.25 0.27

The mean density of states of polymorph F2 at 300 K, per eV and atom, every 0.2 eV from -8 eV, with each ordering's valence top or Fermi level at 0:
0.00 0.00 0.00 0.00 0.00 0.02 0.25 0.44 0.42 0.39 0.52 0.67 0.64 0.60 0.62 0.70 0.75 0.76 0.75 0.70 0.72 0.71 0.71 0.67 0.65 0.66 0.69 0.66 0.65 0.71 0.74 0.79 0.78 0.78 0.82 0.83 0.88 0.80 0.81 0.56 0.26 0.02 0.00 0.00 0.00 0.00 0.00 0.00 0.00 0.00 0.00 0.00 0.00 0.00 0.00 0.00 0.00 0.16 0.49 0.54 0.49 0.50 0.68 0.67 0.43 0.31 0.26 0.18 0.01 0.00 0.00 0.00 0.03 0.10 0.17 0.20 0.20 0.16 0.22 0.23 0.26 0.27 0.29 0.28 0.26 0.26 0.33 0.32 0.25 0.21 0.22 0.16 0.11 0.20 0.20 0.16 0.18 0.18 0.20 0.25 0.23

The mean density of states of polymorph F2 at 900 K, per eV and atom, every 0.2 eV from -8 eV, with each ordering's valence top or Fermi level at 0:
0.00 0.00 0.00 0.00 0.00 0.02 0.25 0.44 0.42 0.39 0.52 0.67 0.64 0.60 0.62 0.70 0.75 0.76 0.75 0.70 0.72 0.71 0.71 0.67 0.65 0.66 0.69 0.66 0.65 0.71 0.74 0.79 0.78 0.78 0.82 0.83 0.88 0.80 0.81 0.56 0.26 0.02 0.00 0.00 0.00 0.00 0.00 0.00 0.00 0.00 0.00 0.00 0.00 0.00 0.00 0.00 0.00 0.16 0.49 0.54 0.49 0.50 0.68 0.67 0.43 0.31 0.26 0.18 0.01 0.00 0.00 0.00 0.03 0.10 0.17 0.20 0.20 0.16 0.22 0.23 0.26 0.27 0.29 0.28 0.26 0.26 0.33 0.32 0.25 0.21 0.22 0.16 0.11 0.20 0.20 0.16 0.18 0.18 0.20 0.25 0.23

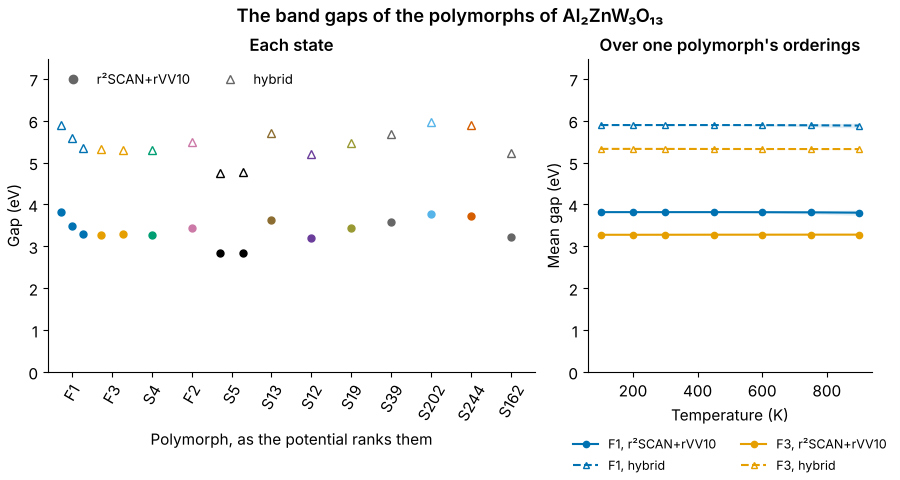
Left, the gaps of each polymorph's states that have DFT, with the hybrid's as triangles; in r²SCAN+rVV10 F1 has 3.29 to 3.82 eV, counting the cell that began quasirandom. Right, each polymorph with shared sites averaged over its own static orderings alone, with their spread shaded. In r²SCAN+rVV10 F1 has 3.82 eV at 300 K and 3.80 at 900 K; F3 has 3.28 eV at 300 K and 3.28 at 900 K.

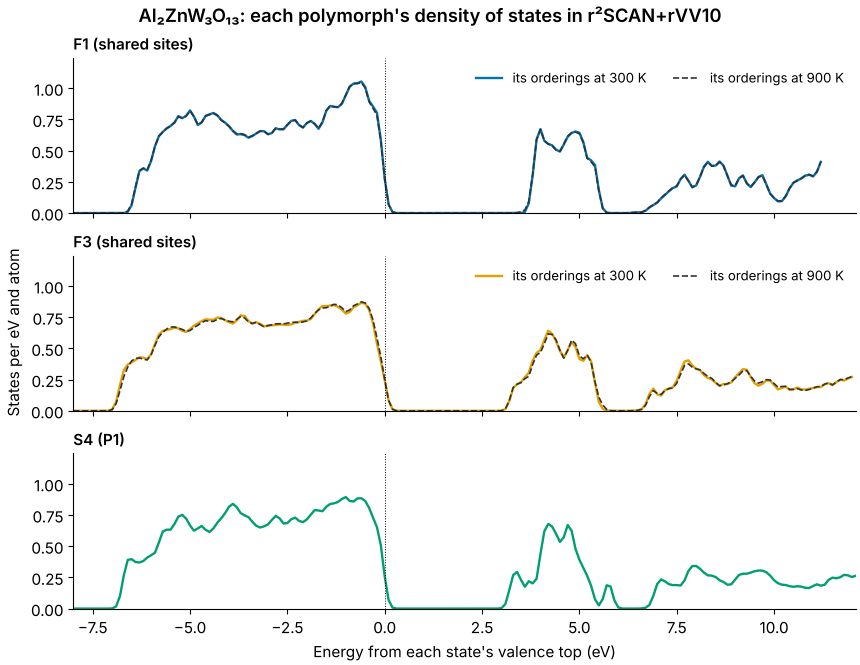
The density of states of F1, F3 and S4, the lowest 3 polymorphs in the potential at 300 K that have DFT. F1 and F3 are each averaged over its own static orderings, as weighted at 300 and 900 K. Each state's valence top is put at 0, and each is smeared by 0.1 eV.
